# The orderings of LiGaPdI4 on framework F1

The nominal charges in LiGaPdI4 are Li +1, Ga +1, Pd +2 and I -1. This lists ways in which its elements can be arranged on one framework, each relaxed, atoms and cell together. These energies come from a learned interatomic potential, not from DFT, and are for static structures at zero pressure.

Framework F1 was taken from state S4. In its cell of 56 atoms, Li and Ga share sites, which gives 12870 arrangements. With the shared sites taken as alike it has space group P1, and 1 symmetry operations map the cell on itself. 1248 distinct ones were relaxed. A lattice cluster expansion proposed most of them, by importance sampling, but every energy is the potential's own. In 288 the atoms left the framework as they relaxed.

The mean cell, in Å and degrees: a 8.505, b 14.698, c 14.597, α 109.7, β 90.3, γ 90.3
Its other atoms, in fractional coordinates:
Pd 0.271 0.746 0.995
Pd 0.527 0.271 0.269
Pd 0.478 0.479 0.985
Pd 0.530 0.360 0.108
Pd 0.467 0.147 0.391
Pd 0.545 0.767 0.758
Pd 0.474 0.985 0.480
Pd 0.539 0.867 0.603
I 0.975 0.437 0.311
I 0.018 0.439 0.811
I 0.258 0.941 0.057
I 0.749 0.200 0.818
I 0.971 0.188 0.058
I 0.250 0.196 0.820
I 0.755 0.927 0.054
I 0.013 0.687 0.066
I 0.476 0.174 0.060
I 0.227 0.439 0.075
I 0.772 0.675 0.811
I 0.523 0.681 0.064
I 0.506 0.436 0.796
I 0.257 0.685 0.800
I 0.771 0.454 0.066
I 0.471 0.458 0.313
I 0.992 0.939 0.814
I 0.018 0.940 0.314
I 0.256 0.429 0.551
I 0.747 0.695 0.320
I 0.991 0.690 0.561
I 0.251 0.703 0.317
I 0.745 0.433 0.549
I 0.019 0.193 0.562
I 0.489 0.676 0.557
I 0.238 0.945 0.578
I 0.765 0.171 0.302
I 0.522 0.190 0.577
I 0.514 0.937 0.292
I 0.224 0.184 0.293
I 0.784 0.955 0.564
I 0.495 0.955 0.815
The shared sites:
1 0.732 0.569 0.432
2 0.997 0.815 0.932
3 0.000 0.324 0.944
4 0.251 0.830 0.195
5 0.501 0.294 0.917
6 0.776 0.313 0.185
7 0.236 0.554 0.924
8 0.538 0.805 0.945
9 0.732 0.061 0.937
10 0.000 0.300 0.421
11 0.013 0.824 0.448
12 0.267 0.309 0.691
13 0.503 0.797 0.416
14 0.797 0.816 0.684
15 0.217 0.068 0.440
16 0.499 0.335 0.453

Each line gives the elements on the shared sites in that order, the space group before relaxing if it isn't P1, the number of arrangements that symmetry makes the same as this one, the relaxed volume in Å³/atom, and the energy in meV per atom above the lowest state of LiGaPdI4 that the search found. These are the 100 lowest of the 1248, in no order.

Li Li Li Li Ga Ga Ga Ga Ga Li Li Li Ga Ga Li Ga, ×1, 29.89, +40.5
Li Li Li Li Ga Ga Li Ga Li Li Li Ga Ga Ga Ga Ga, ×1, 29.75, +26.2
Li Li Li Li Ga Ga Ga Ga Li Li Ga Li Ga Ga Li Ga, ×1, 30.01, +29.7
Li Li Li Li Ga Ga Ga Ga Li Ga Li Li Ga Ga Ga Li, ×1, 29.73, +24.0
Li Ga Li Li Ga Ga Ga Li Li Li Ga Li Li Ga Ga Ga, ×1, 29.67, +31.0
Li Li Li Ga Ga Ga Ga Ga Li Li Li Li Ga Li Ga Ga, ×1, 30.15, +31.8
Li Ga Ga Li Ga Ga Li Li Li Li Li Li Ga Ga Ga Ga, ×1, 29.80, +30.7
Li Li Li Li Ga Ga Ga Li Li Li Ga Li Ga Ga Ga Ga, ×1, 29.87, +38.1
Li Li Li Li Ga Ga Ga Li Ga Li Li Li Ga Ga Ga Ga, ×1, 29.89, +26.3
Ga Li Li Li Ga Ga Ga Ga Li Li Li Li Ga Ga Ga Li, ×1, 29.93, +29.3
Li Li Ga Ga Ga Ga Li Ga Li Li Li Li Ga Ga Ga Li, ×1, 30.27, +43.2
Li Li Li Ga Ga Ga Ga Ga Li Li Li Li Ga Ga Li Ga, ×1, 30.01, +25.2
Ga Ga Li Li Ga Li Ga Li Li Li Li Li Ga Ga Ga Ga, ×1, 30.23, +31.5
Li Ga Li Li Ga Ga Ga Ga Li Li Li Li Ga Ga Ga Li, ×1, 29.97, +38.7
Li Li Li Li Ga Ga Ga Ga Ga Li Li Li Ga Li Ga Ga, ×1, 29.79, +33.2
Li Li Ga Li Li Ga Ga Ga Ga Li Li Li Ga Li Ga Ga, ×1, 30.87, +39.6
Li Li Li Ga Ga Ga Ga Li Li Li Li Li Ga Ga Ga Ga, ×1, 29.70, +25.1
Li Li Li Li Ga Ga Ga Ga Li Li Ga Li Ga Li Ga Ga, ×1, 29.88, +31.7
Li Li Li Li Ga Li Ga Ga Li Li Li Ga Ga Ga Ga Ga, ×1, 29.78, +36.7
Li Ga Li Li Li Ga Ga Li Ga Li Li Li Ga Ga Ga Ga, ×1, 30.23, +32.2
Li Li Li Ga Ga Ga Li Ga Li Ga Li Li Ga Ga Ga Li, ×1, 29.70, +41.1
Li Ga Li Li Li Ga Ga Ga Ga Li Li Li Ga Li Ga Ga, ×1, 30.59, +41.3
Ga Ga Li Li Ga Ga Li Li Li Li Li Li Ga Ga Ga Ga, ×1, 29.79, +40.4
Ga Li Li Ga Ga Ga Li Ga Li Li Li Li Ga Ga Ga Li, ×1, 30.39, +43.4
Li Li Ga Li Ga Ga Ga Ga Li Li Li Li Ga Ga Ga Li, ×1, 29.80, +41.5
Li Li Li Ga Ga Ga Li Li Ga Li Li Li Ga Ga Ga Ga, ×1, 29.86, +42.8
Li Ga Li Ga Ga Ga Li Li Li Li Li Li Ga Ga Ga Ga, ×1, 29.65, +31.3
Li Ga Li Li Ga Ga Li Ga Li Li Ga Li Ga Li Ga Ga, ×1, 29.90, +39.7
Li Li Li Li Ga Ga Ga Ga Li Li Li Ga Li Ga Ga Ga, ×1, 29.78, +43.5
Li Li Ga Li Ga Ga Ga Ga Li Li Li Li Ga Ga Li Ga, ×1, 29.95, +42.3
Li Ga Li Li Ga Ga Li Li Ga Li Li Li Ga Ga Ga Ga, ×1, 29.97, +37.1
Li Li Li Ga Ga Ga Li Ga Li Ga Li Li Ga Ga Li Ga, ×1, 30.09, +35.6
Li Li Ga Li Ga Ga Ga Li Li Li Li Li Ga Ga Ga Ga, ×1, 29.92, +42.6
Li Li Li Ga Ga Ga Li Ga Li Li Li Ga Li Ga Ga Ga, ×1, 29.99, +33.3
Ga Li Li Li Ga Ga Ga Ga Li Li Li Li Ga Ga Li Ga, ×1, 29.87, +37.2
Li Li Ga Ga Ga Ga Li Ga Li Li Li Li Ga Ga Li Ga, ×1, 30.03, +35.1
Ga Li Li Li Ga Li Ga Li Ga Li Li Li Ga Ga Ga Ga, ×1, 30.03, +40.1
Ga Ga Li Li Ga Ga Li Ga Li Li Li Ga Ga Li Ga Li, ×1, 30.50, +39.7
Li Li Li Li Ga Ga Ga Li Li Ga Li Li Ga Ga Ga Ga, ×1, 29.89, +43.3
Li Li Li Li Ga Ga Ga Ga Li Ga Li Li Ga Ga Li Ga, ×1, 30.25, +29.9
Li Li Li Ga Ga Ga Ga Li Ga Li Li Li Li Ga Ga Ga, ×1, 29.91, +41.7
Li Li Li Li Ga Ga Ga Ga Li Li Ga Li Ga Ga Ga Li, ×1, 29.79, +41.8
Ga Li Li Ga Ga Ga Ga Ga Li Li Li Li Li Ga Ga Li, ×1, 30.73, +37.1
Li Li Li Li Ga Li Ga Li Ga Ga Li Li Ga Ga Ga Ga, ×1, 30.67, +37.6
Li Li Li Li Ga Ga Ga Ga Ga Li Li Li Ga Ga Ga Li, ×1, 29.90, +40.8
Li Li Li Ga Li Ga Ga Li Ga Li Li Ga Ga Ga Li Ga, ×1, 30.59, +42.9
Ga Li Li Li Ga Ga Ga Li Li Li Li Li Ga Ga Ga Ga, ×1, 29.78, +39.2
Li Li Li Ga Ga Ga Ga Li Li Li Ga Li Li Ga Ga Ga, ×1, 30.21, +42.4
Ga Ga Li Li Ga Ga Ga Li Li Li Li Li Li Ga Ga Ga, ×1, 29.84, +36.6
Li Ga Li Li Ga Ga Ga Ga Li Li Li Li Ga Li Ga Ga, ×1, 30.00, +22.6
Li Li Li Li Li Ga Ga Ga Li Li Li Ga Ga Ga Ga Ga, ×1, 30.14, +30.6
Li Li Ga Li Ga Ga Li Ga Li Ga Li Li Ga Ga Ga Li, ×1, 30.73, +41.5
Li Ga Li Li Ga Ga Ga Ga Li Li Li Li Ga Ga Li Ga, ×1, 30.07, +36.0
Ga Li Li Li Ga Ga Ga Ga Li Li Li Li Ga Li Ga Ga, ×1, 29.83, +32.7
Li Ga Li Li Ga Ga Ga Li Li Li Li Li Ga Ga Ga Ga, ×1, 29.77, +8.5
Li Li Li Ga Ga Ga Ga Ga Li Li Li Li Ga Ga Ga Li, ×1, 30.27, +32.5
Li Ga Ga Li Li Ga Ga Li Li Li Li Li Ga Ga Ga Ga, ×1, 29.66, +28.2
Li Li Li Li Li Ga Ga Ga Ga Li Li Li Ga Ga Ga Ga, ×1, 29.93, +31.3
Li Ga Li Li Ga Ga Li Ga Li Li Li Li Ga Ga Ga Ga, ×1, 29.74, +24.3
Li Ga Li Li Ga Li Ga Li Li Li Li Ga Ga Ga Ga Ga, ×1, 29.80, +38.9
Li Li Ga Li Ga Li Ga Ga Li Li Li Li Ga Ga Ga Ga, ×1, 30.27, +28.1
Li Li Li Ga Ga Ga Li Ga Ga Li Li Li Li Ga Ga Ga, ×1, 29.95, +42.5
Li Li Li Ga Li Ga Ga Ga Li Li Li Li Ga Ga Ga Ga, ×1, 30.15, +37.3
Ga Li Li Li Ga Ga Li Ga Li Li Li Li Ga Ga Ga Ga, ×1, 29.74, +38.3
Li Li Li Li Ga Ga Ga Ga Li Li Li Ga Ga Ga Ga Li, ×1, 29.93, +29.1
Li Li Li Li Ga Ga Li Ga Li Ga Li Li Ga Ga Ga Ga, ×1, 29.71, +39.4
Ga Ga Li Li Ga Ga Ga Li Li Li Li Li Ga Ga Ga Li, ×1, 29.96, +31.6
Li Li Li Li Ga Ga Ga Ga Ga Li Li Li Li Ga Ga Ga, ×1, 29.84, +42.8
Li Li Li Li Ga Ga Ga Ga Li Li Ga Li Li Ga Ga Ga, ×1, 29.74, +24.6
Li Li Ga Li Ga Ga Li Ga Li Li Li Li Ga Ga Ga Ga, ×1, 29.91, +26.4
Li Ga Li Li Ga Ga Ga Li Li Ga Li Li Ga Ga Ga Li, ×1, 29.67, +27.3
Ga Li Li Li Ga Ga Ga Ga Li Ga Li Li Ga Li Ga Li, ×1, 30.98, +42.0, left the framework
Li Ga Li Li Ga Ga Li Li Li Li Li Ga Ga Ga Ga Ga, ×1, 29.75, +29.8
Li Ga Li Li Ga Li Ga Ga Li Li Li Li Ga Ga Ga Ga, ×1, 30.06, +34.0
Li Li Li Ga Ga Ga Li Ga Li Li Li Ga Ga Ga Ga Li, ×1, 30.17, +34.4
Li Li Li Li Ga Li Ga Ga Li Ga Li Li Ga Ga Ga Ga, ×1, 30.26, +27.5
Li Li Li Ga Ga Ga Ga Ga Li Li Li Li Li Ga Ga Ga, ×1, 30.06, +23.4
Li Ga Li Li Ga Ga Ga Li Ga Li Li Li Ga Li Ga Ga, ×1, 30.17, +41.1
Ga Ga Li Li Ga Ga Ga Ga Li Li Li Li Ga Li Ga Li, ×1, 30.45, +38.3
Ga Li Li Li Ga Li Ga Ga Li Li Li Li Ga Ga Ga Ga, ×1, 29.83, +31.4
Li Ga Li Li Ga Ga Li Ga Li Li Li Ga Ga Li Ga Ga, ×1, 29.78, +35.8
Li Ga Li Ga Ga Ga Ga Li Li Li Li Li Ga Ga Li Ga, ×1, 29.93, +31.3
Ga Li Li Li Ga Ga Ga Ga Li Li Li Li Li Ga Ga Ga, ×1, 29.93, +31.6
Li Li Li Ga Ga Ga Li Ga Li Li Li Ga Ga Ga Li Ga, ×1, 29.82, +27.7
Li Li Li Ga Ga Li Ga Ga Li Li Li Li Ga Ga Ga Ga, ×1, 30.11, +34.7
Li Li Ga Li Li Ga Ga Ga Li Li Li Li Ga Ga Ga Ga, ×1, 29.70, +25.8
Li Ga Li Li Ga Ga Ga Ga Li Li Li Li Li Ga Ga Ga, ×1, 29.94, +36.3
Ga Ga Li Li Ga Ga Ga Li Li Li Li Li Ga Li Ga Ga, ×1, 29.71, +38.3
Li Li Li Li Ga Ga Ga Ga Li Li Li Li Ga Ga Ga Ga, ×1, 29.84, +5.2
Li Li Li Li Ga Li Ga Ga Ga Li Li Li Ga Ga Ga Ga, ×1, 29.94, +30.3
Ga Li Li Li Ga Ga Li Ga Li Li Li Ga Ga Ga Ga Li, ×1, 30.19, +40.6
Li Li Li Li Ga Li Ga Ga Li Li Ga Li Ga Ga Ga Ga, ×1, 29.80, +42.9
Li Ga Li Ga Ga Ga Li Ga Li Li Li Li Li Ga Ga Ga, ×1, 30.02, +43.1
Li Li Li Ga Ga Ga Li Ga Li Li Li Li Ga Ga Ga Ga, ×1, 29.81, +22.9
Li Ga Li Li Ga Ga Li Ga Li Li Ga Li Li Ga Ga Ga, ×1, 30.18, +41.6
Li Li Li Li Ga Ga Li Ga Li Li Ga Li Ga Ga Ga Ga, ×1, 29.87, +41.9
Li Li Li Li Ga Ga Ga Ga Li Li Li Ga Ga Ga Li Ga, ×1, 30.20, +29.9
Li Li Li Li Ga Ga Li Ga Ga Li Li Li Ga Ga Ga Ga, ×1, 29.78, +34.2
Li Ga Li Li Li Ga Ga Ga Li Li Li Li Ga Ga Ga Ga, ×1, 29.96, +35.1
Li Li Li Li Ga Ga Ga Li Li Li Li Ga Ga Ga Ga Ga, ×1, 29.76, +40.4

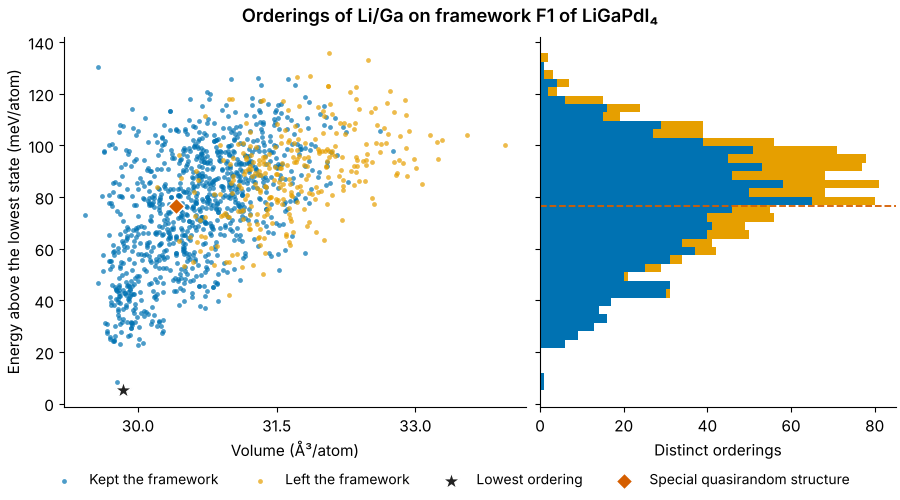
A sample of 1,248 orderings of Li/Ga in the 56-atom cell of framework F1, weighted towards low energies, lies from +5.2 to +135.6 meV/atom once relaxed. The special quasirandom structure lies at +76.4. In 288 the atoms left the framework.
